# The vibrations of K3AgSe2O6

The nominal charges in K3AgSe2O6 are K +1, Ag +1, Se +4 and O -2. These are the harmonic vibrations of its low states, in a learned interatomic potential.

## S1, at 0.0 meV/atom

Harmonic phonons, in a supercell of 48 atoms: the mean frequency is 8.45 THz and the highest 25.45 THz.
At Γ, in THz: 0.00 0.00 0.00 1.05 1.25 1.35 1.70 1.82 1.92 1.94 2.02 2.32 2.42 2.64 2.65 2.82 2.89 3.02 3.06 3.10 3.17 3.33 3.42 3.59 3.69 3.74 3.77 4.01 4.13 4.14 4.17 4.30 4.34 4.55 4.61 4.78 4.84 4.92 4.98 5.15 5.45 5.52 5.62 5.63 6.47 6.71 7.49 7.73 10.84 10.89 11.00 11.29 11.39 11.56 12.04 12.05 13.95 14.32 14.38 14.55 21.44 21.76 22.03 22.04 23.42 23.46 23.90 24.77 24.90 25.14 25.18 25.37
This small supercell only interpolates most wave vectors, so imaginary modes in it are weak evidence of instability. They came out at q = (0.5, 0, 0), 0.91i THz; q = (0, 0, 0.5), 0.69i THz; q = (0, 0.5, 0), 0.57i THz; q = (0, 0.5, 0.5), 0.54i THz.
On the mesh, 0.8% of the modes came out below 0.3i THz. Imaginary modes count as real in what follows.
The zero-point energy is 52.5 meV/atom. The vibrational free energy is 0.3 meV/atom at 300 K and -281.1 at 900 K, with entropies of 3.71 and 6.72 k per atom.

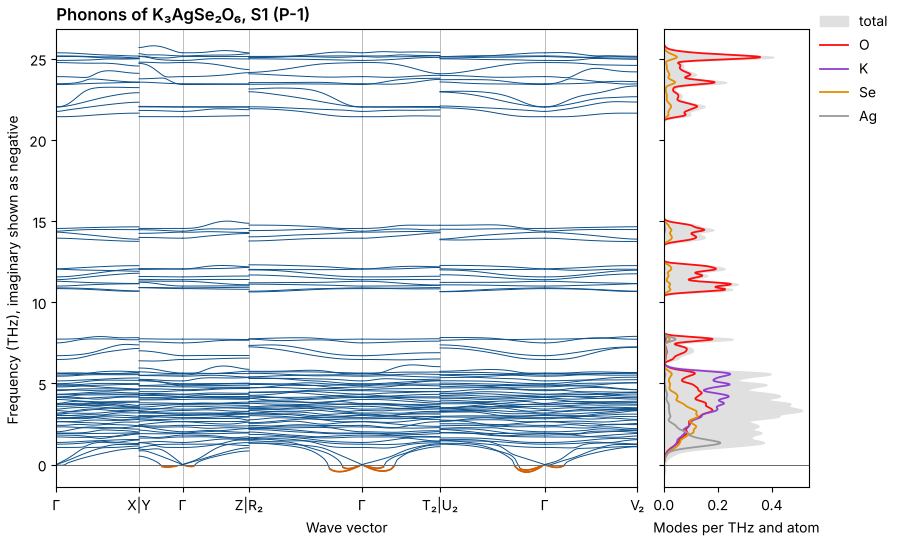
The phonon dispersion of S1, the lowest state, and its density of states by element, from finite displacements in a supercell of 768 atoms in the learned potential, with no splitting of longitudinal and transverse optical modes at Γ. A branch dips to 0.47i THz, but only where it is interpolated: at the wave vectors that the supercell holds, none is imaginary. The search's smaller supercell had given 0.91i THz at q = (0.5, 0, 0), which this one doesn't bear out. The top tenth of the frequency range, which ends near 25.8 THz, is 85% O by kinetic energy, and the lowest 15% of the modes are 39% Ag, 24% Se, 19% O and 18% K.

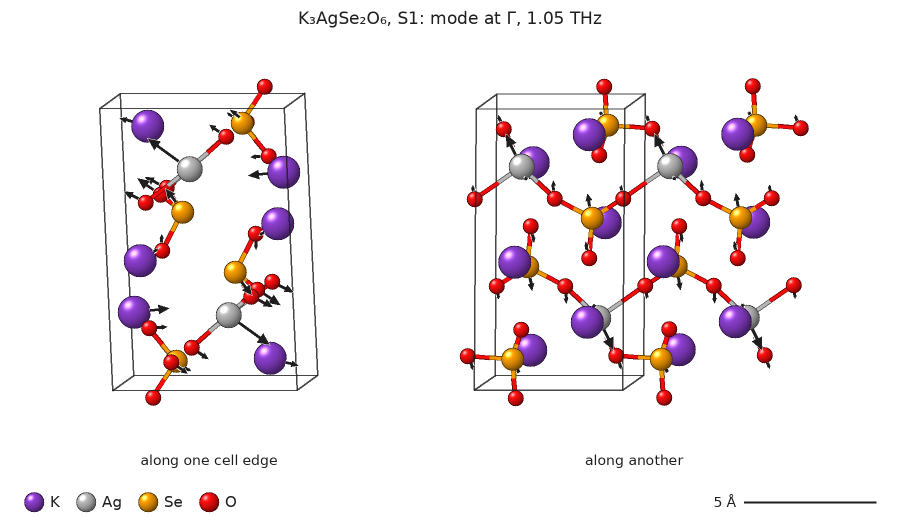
The lowest optical mode at Γ, in S1: 1.05 THz (35 cm⁻¹). By kinetic energy it is 70% Ag, 12% Se and 10% K. The arrows give the atoms' displacements, much enlarged and seen along two edges of the cell. Those under 15% of the largest are left out.

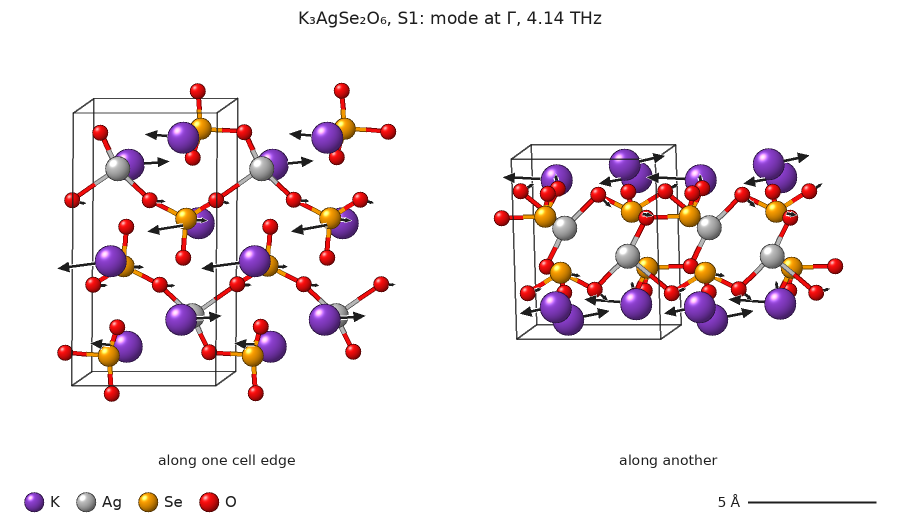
The mode at Γ in which K carries most of the motion, in S1: 4.14 THz (138 cm⁻¹). By kinetic energy it is 88% K. The arrows give the atoms' displacements, much enlarged and seen along two edges of the cell. Those under 15% of the largest are left out.

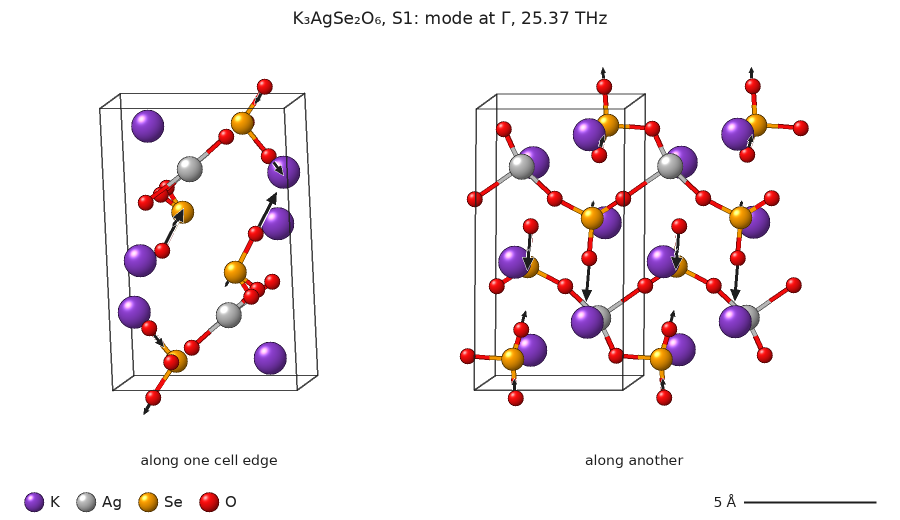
The highest mode at Γ, in S1: 25.37 THz (846 cm⁻¹). By kinetic energy it is 84% O and 16% Se. The arrows give the atoms' displacements, much enlarged and seen along two edges of the cell. Those under 15% of the largest are left out.

## S2, at +0.8 meV/atom

Harmonic phonons, in a supercell of 72 atoms: the mean frequency is 8.40 THz and the highest 26.01 THz.
This small supercell only interpolates most wave vectors, so imaginary modes in it are weak evidence of instability. They came out at q = (0.5, 0, 0), 0.88i THz (its cell is too large to follow); q = (0.5, 0, 0.5), 0.84i THz (its cell is too large to follow); q = (0, 0.5, 0), 0.69i THz (its cell is too large to follow); q = (0, 0.5, 0.5), 0.51i THz (its cell is too large to follow).
On the mesh, 0.7% of the modes came out below 0.3i THz. Imaginary modes count as real in what follows.
The zero-point energy is 52.2 meV/atom. The vibrational free energy is -1.0 meV/atom at 300 K and -285.0 at 900 K, with entropies of 3.75 and 6.77 k per atom.

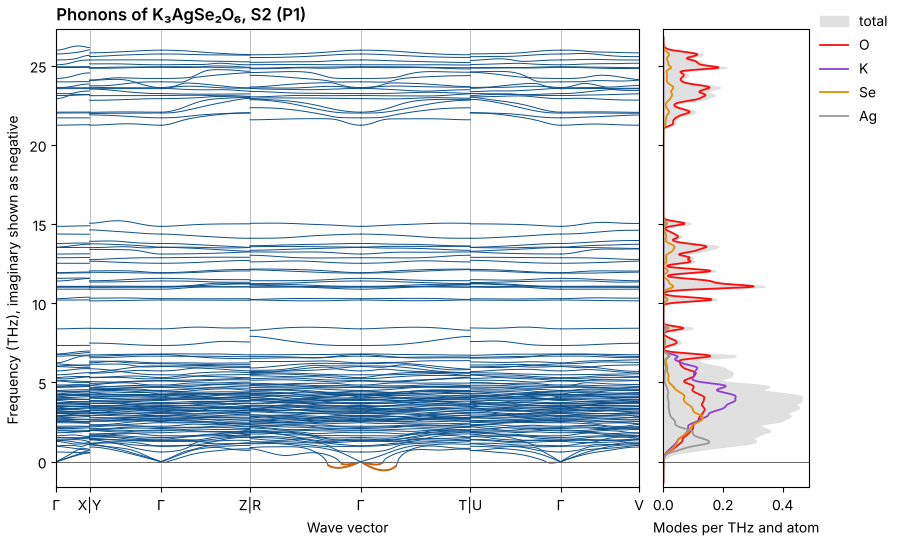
The phonon dispersion of S2, at +0.8 meV/atom, and its density of states by element, from finite displacements in a supercell of 1152 atoms in the learned potential, with no splitting of longitudinal and transverse optical modes at Γ. A branch dips to 0.55i THz, but only where it is interpolated: at the wave vectors that the supercell holds, none is imaginary. The search's smaller supercell had given 0.88i THz at q = (0.5, 0, 0), which this one doesn't bear out. The top tenth of the frequency range, which ends near 26.3 THz, is 86% O by kinetic energy, and the lowest 15% of the modes are 37% Ag, 23% O, 20% Se and 19% K.

## S3, at +2.0 meV/atom

Harmonic phonons, in a supercell of 120 atoms: the mean frequency is 8.51 THz and the highest 24.50 THz.
At Γ, in THz: 0.00 0.00 0.00 0.81 0.97 1.47 1.56 1.65 1.79 1.96 1.97 2.00 2.13 2.27 2.32 2.34 2.69 2.81 2.86 2.94 3.01 3.08 3.40 3.68 3.93 3.96 4.00 4.17 4.35 4.39 4.53 4.56 4.97 5.04 5.53 5.58 5.65 5.70 5.79 5.85 6.66 6.85 6.91 7.00 7.11 7.18 7.33 7.49 11.33 11.47 11.47 11.57 11.73 11.77 11.93 11.96 13.27 13.58 13.66 13.76 21.56 21.58 21.59 22.05 22.46 22.95 23.06 23.23 23.88 23.96 23.97 24.03
At the few wave vectors tested for instability, no mode lies below 0.3i THz.
On the mesh, 0.1% of the modes came out below 0.3i THz. Imaginary modes count as real in what follows.
The zero-point energy is 52.8 meV/atom. The vibrational free energy is 3.9 meV/atom at 300 K and -269.5 at 900 K, with entropies of 3.55 and 6.56 k per atom.

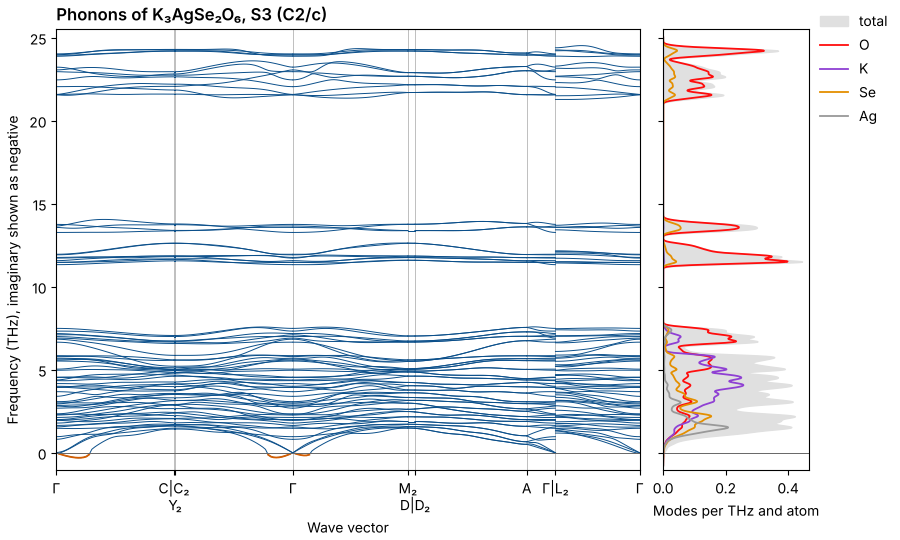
The phonon dispersion of S3, at +2.0 meV/atom, and its density of states by element, from finite displacements in a supercell of 768 atoms in the learned potential, with no splitting of longitudinal and transverse optical modes at Γ. A branch dips to 0.30i THz, but only where it is interpolated: at the wave vectors that the supercell holds, none is imaginary. The top tenth of the frequency range, which ends near 24.6 THz, is 84% O and 16% Se by kinetic energy, and the lowest 15% of the modes are 37% Ag, 29% Se, 17% O and 17% K.
